# Inelastic neutron scattering: MnSnN6O18, polymorph S2

The nominal charges in MnSnN6O18 are Mn +4, Sn +2, N +5 and O -2.

The phonons here are calculated in the learned interatomic potential that was used for the structure search.

A neutron that creates a phonon loses that phonon's energy, so the scattering at each momentum transfer Q maps the spectrum. For one mode of angular frequency ω and eigenvector e, the strength is |Σ b·exp(−Q·U·Q/2)·(Q·e)/√m|²·(n + 1)·ħ/(2ω). Σ runs over the primitive cell's N atoms, b is the natural element's coherent scattering length in pymatgen's table, U the atom's mean square displacement, m its mass and n the mode's occupation. The dynamical matrix is taken at Q with the atoms' positions in its phases, so e already holds the phase factor through which the atoms interfere. S(Q, E) is the sum of the strengths in an energy bin, averaged over the directions of Q, and divided by N and by the bin's width. Modes under 0.1 THz are left out.

## Polymorph S2

The phonons are the learned potential's, from a supercell of 2964 atoms. In each of 40 shells of Q, 0.25 1/Å thick, 100 vectors were drawn at random. The table gives S(Q, E) in thousandths of fm² per meV and atom, averaged over ranges of Q in 1/Å. Empty rows are skipped. Below the optical modes the scattering comes from few of the vectors, and is the least sure. Warming fills the low modes, but its thermal factor also weakens every one-phonon line, so the warm spectrum can lie under the cold one at high energies.

| Energy (meV) | 20 K, Q 0 to 2 | 20 K, Q 2 to 4 | 20 K, Q 4 to 6 | 20 K, Q 6 to 8 | 20 K, Q 8 to 10 | 300 K, Q 2 to 10 |
| --- | --- | --- | --- | --- | --- | --- |
| 0.0 to 2.6 | 3.4 | 24.2 | 76.3 | 78.8 | 158.2 | 339.5 |
| 2.6 to 5.2 | 11.5 | 54.9 | 191.6 | 365.4 | 374.9 | 559.1 |
| 5.2 to 7.8 | 19.8 | 97.5 | 277.4 | 533.0 | 668.9 | 572.9 |
| 7.8 to 10.4 | 16.5 | 71.0 | 174.3 | 332.4 | 389.9 | 263.0 |
| 10.4 to 13.0 | 14.1 | 57.9 | 160.1 | 285.6 | 366.6 | 195.4 |
| 13.0 to 15.6 | 12.7 | 64.1 | 157.4 | 279.1 | 336.3 | 159.5 |
| 15.6 to 18.2 | 10.0 | 49.9 | 116.3 | 207.7 | 277.0 | 111.9 |
| 18.2 to 20.8 | 8.9 | 44.8 | 110.9 | 204.9 | 265.7 | 103.3 |
| 20.8 to 23.4 | 6.1 | 24.1 | 62.7 | 122.0 | 146.1 | 56.9 |
| 23.4 to 26.0 | 4.9 | 20.6 | 54.7 | 100.0 | 118.1 | 45.5 |
| 26.0 to 28.6 | 5.7 | 23.2 | 59.6 | 106.8 | 135.8 | 48.2 |
| 28.6 to 31.2 | 2.5 | 10.0 | 28.6 | 56.8 | 69.7 | 23.2 |
| 31.2 to 33.8 | 0.3 | 1.5 | 3.6 | 7.0 | 10.1 | 3.1 |
| 36.4 to 39.0 | 0.3 | 2.1 | 5.7 | 10.8 | 13.0 | 4.3 |
| 39.0 to 41.6 | 0.4 | 2.5 | 7.7 | 14.5 | 19.5 | 5.9 |
| 41.6 to 44.2 | 0.6 | 3.9 | 12.4 | 21.4 | 30.7 | 8.8 |
| 44.2 to 46.8 | 0.8 | 3.3 | 11.6 | 22.4 | 23.9 | 8.2 |
| 46.8 to 49.4 | 1.6 | 6.6 | 18.8 | 36.9 | 42.8 | 13.4 |
| 49.4 to 52.0 | 0.9 | 4.2 | 11.0 | 20.5 | 29.0 | 7.9 |
| 52.0 to 54.6 | 0.0 | 0.1 | 0.1 | 0.2 | 0.3 | 0.1 |
| 85.8 to 88.4 | 0.6 | 3.2 | 15.0 | 24.6 | 28.6 | 6.7 |
| 88.4 to 91.0 | 0.5 | 2.5 | 14.4 | 21.0 | 25.1 | 6.1 |
| 91.0 to 93.6 | 1.1 | 5.7 | 27.5 | 44.2 | 57.6 | 13.1 |
| 93.6 to 96.2 | 0.9 | 4.5 | 22.8 | 35.2 | 45.0 | 11.1 |
| 96.2 to 98.8 | 0.8 | 9.8 | 33.3 | 48.9 | 74.0 | 16.7 |
| 98.8 to 101.4 | 0.8 | 11.9 | 36.9 | 58.2 | 83.2 | 19.6 |
| 101.4 to 104.0 | 0.2 | 3.9 | 11.0 | 18.0 | 27.4 | 6.3 |
| 124.8 to 127.4 | 0.8 | 4.1 | 9.6 | 18.1 | 23.3 | 6.0 |
| 127.4 to 130.1 | 0.8 | 4.2 | 10.5 | 19.4 | 24.7 | 6.3 |
| 130.1 to 132.7 | 0.5 | 1.7 | 4.8 | 8.4 | 11.7 | 2.8 |
| 132.7 to 135.3 | 0.4 | 1.4 | 4.0 | 7.3 | 9.6 | 2.3 |
| 158.7 to 161.3 | 0.2 | 2.4 | 4.4 | 7.3 | 12.4 | 3.0 |
| 161.3 to 163.9 | 0.7 | 7.6 | 13.3 | 23.3 | 42.9 | 9.7 |
| 163.9 to 166.5 | 0.3 | 4.3 | 7.1 | 12.9 | 21.0 | 5.2 |
| 166.5 to 169.1 | 0.2 | 2.7 | 4.8 | 7.9 | 13.8 | 3.3 |
| 169.1 to 171.7 | 0.0 | 0.8 | 0.9 | 2.2 | 3.2 | 0.8 |
| 171.7 to 174.3 | 0.3 | 4.0 | 6.1 | 11.4 | 20.4 | 4.7 |
| 189.9 to 192.5 | 0.0 | 0.0 | 0.0 | 0.0 | 0.0 | 0.0 |
| 192.5 to 195.1 | 0.3 | 3.8 | 6.5 | 10.9 | 20.4 | 4.0 |
| 195.1 to 197.7 | 0.6 | 8.8 | 14.0 | 22.8 | 46.2 | 8.8 |
| 197.7 to 200.3 | 0.4 | 5.3 | 9.0 | 15.7 | 26.1 | 5.6 |
| 200.3 to 202.9 | 0.1 | 1.6 | 2.6 | 4.5 | 9.5 | 1.8 |

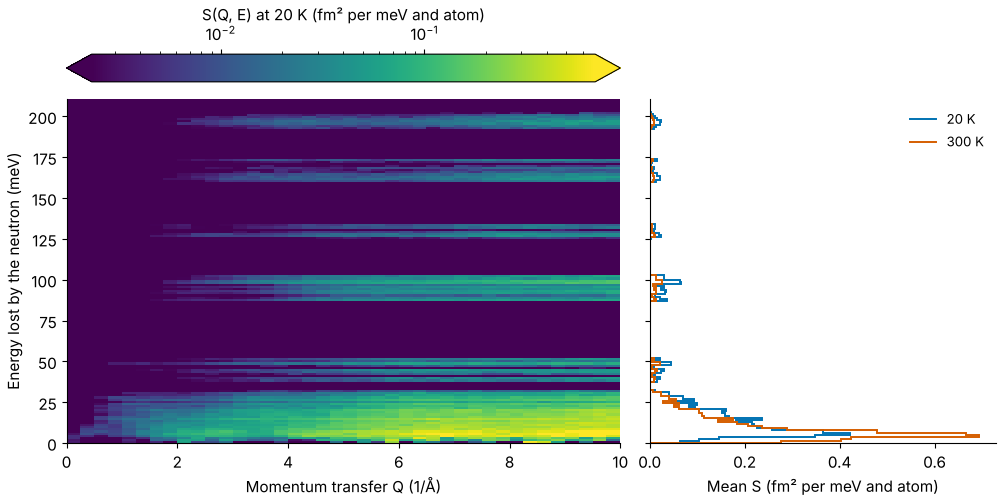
The coherent one-phonon scattering by a powder of S2 at 20 K (left, on a logarithmic scale), and its mean over Q from 2 to 10 1/Å at two temperatures (right). The speckle comes from sampling 100 vectors in each shell of Q.

These are the peaks of the mean spectrum at 20 K. A peak is a bin, 1.30 meV wide, that stands over three combined standard errors above the dip between it and any higher one. The search starts after the first bin that lies wholly above 0.1 THz, and at most the ten highest are listed.

| Energy (meV) | THz | S (fm² per meV and atom) | Standard error of S over ten batches of directions |
| --- | --- | --- | --- |
| 5.9 | 1.42 | 0.4227 | ±0.0107 |
| 15.0 | 3.62 | 0.2374 | ±0.0037 |
| 24.1 | 5.82 | 0.1003 | ±0.0021 |
| 26.7 | 6.45 | 0.0932 | ±0.0025 |
| 44.9 | 10.85 | 0.0298 | ±0.0009 |
| 48.8 | 11.79 | 0.0439 | ±0.0009 |
| 87.8 | 21.23 | 0.0357 | ±0.0006 |
| 93.0 | 22.48 | 0.0353 | ±0.0006 |
| 95.6 | 23.11 | 0.0300 | ±0.0006 |
| 98.2 | 23.74 | 0.0667 | ±0.0011 |

## Limits

As a test, six supercells were drawn from the harmonic phonons' own distribution of displacements, with zero-point motion. This is the rms force that the harmonic constants miss in them, as a share of the whole, at the first of 100, 300 and 600 K where it passes 40%. The test's supercell is smaller than the phonons', and has harmonic constants of its own. A large share need not shift an element's mean frequency much.

| T (K) | All atoms of S2 | N | O | Mn | Sn |
| --- | --- | --- | --- | --- | --- |
| 300 | 44% | 32% | 52% | 33% | 28% |

The bars cover the sampling alone. Incoherent scattering, absorption, scattering by several phonons and the modes' widths are left out, as is which Q and E an instrument can reach. With the force constants interpolated between the supercell's own wave vectors, S2 has imaginary modes down to 0.12i THz, which are left out of any sum that meets them. At q = (1/8, 0, 1/8) in the conventional cell's reciprocal axes, interpolation gives 0.12i THz, and a supercell that holds that wave vector gives 0.36 THz. So that mode is an artefact of the interpolation. In S2 44% of the rms force at 300 K isn't harmonic, so its values at that temperature and above are rough. No separate long-range electric term is added to the phonons, so the splitting of longitudinal from transverse optical modes is missing at Γ and rough near it. The potential has no spins, and magnetic scattering is left out.
